# The electronic structure of K3Na7Li8Si6O3F36, state by state (part 1 of 2)

The nominal charges in K3Na7Li8Si6O3F36 are K +1, Na +1, Li +1, Si +4, O -2 and F -1. A search with a learned interatomic potential found its low states, of which a few were chosen to stand for the rest. The states were relaxed in DFT (VASP 6.6.1, r²SCAN+rVV10, PAW, a cutoff of 600 eV, no spin-orbit coupling and no U), keeping their symmetry. They were picked by the potential's energies, as the lowest states of the close polymorphs and of some unlike ones, with samples of the orderings, so some low states are left out. The relaxations used a coarser k-mesh than the final energies and bands. A structure is given by its space group, its conventional cell in Å and degrees, and one atom of each site, with its Wyckoff position and fractional coordinates. Wave vectors and meshes refer to the primitive cell that was calculated, which isn't always the one printed. An atom's neighbours are those within 1.2 times the distance of its nearest, with each distance scaled by the two atoms' covalent radii, and any within the sum of those radii.

F1-1, one ordering of polymorph F1, has 63 atoms in the cell that was calculated.
Its relaxation, from the learned potential's structure, with the volume in Å³/atom, the pressure in GPa, the largest force in eV/Å and the energy in meV/atom above the last step's:
11.858 +0.91 0.405 +1.56
11.623 +1.72 0.413 +1.50
11.707 -0.03 0.087 +0.10
11.744 -0.24 0.057 +0.18
11.710 -0.02 0.026 0.00
Relaxed:
P1; a 7.610, b 10.442, c 10.607, α 117.3, β 90.3, γ 98.6
K 0.492 0.417 0.663
K 0.256 0.248 0.248
K 0.546 0.647 0.369
Na 0.861 0.746 0.728
Na 0.230 0.961 0.664
Na 0.576 0.235 0.908
Na 0.222 0.834 0.184
Na 0.655 0.125 0.385
Na 0.065 0.657 0.350
Na 0.996 0.323 0.706
Li 0.831 0.876 0.251
Li 0.826 0.022 0.053
Li 0.200 0.636 0.895
Li 0.997 0.133 0.924
Li 0.585 0.808 0.016
Li 0.244 0.927 0.931
Li 0.546 0.885 0.783
Li 0.856 0.356 0.149
Si 0.826 0.435 0.440
Si 0.217 0.616 0.603
Si 0.227 0.454 0.029
Si 0.840 0.979 0.592
Si 0.191 0.074 0.465
Si 0.873 0.583 0.003
O 0.030 0.070 0.571
O 0.067 0.516 0.971
O 0.014 0.556 0.519
F 0.622 0.321 0.358
F 0.648 0.891 0.624
F 0.390 0.389 0.083
F 0.969 0.718 0.962
F 0.358 0.073 0.351
F 0.422 0.687 0.700
F 0.219 0.897 0.416
F 0.784 0.476 0.834
F 0.309 0.626 0.166
F 0.765 0.139 0.693
F 0.700 0.555 0.553
F 0.275 0.729 0.527
F 0.727 0.954 0.438
F 0.359 0.134 0.599
F 0.364 0.480 0.914
F 0.316 0.488 0.478
F 0.803 0.504 0.321
F 0.771 0.456 0.050
F 0.701 0.861 0.894
F 0.708 0.965 0.177
F 0.401 0.022 0.855
F 0.074 0.039 0.019
F 0.790 0.174 0.009
F 0.345 0.814 0.996
F 0.098 0.425 0.151
F 0.941 0.982 0.741
F 0.047 0.008 0.314
F 0.689 0.666 0.044
F 0.823 0.347 0.542
F 0.147 0.767 0.745
F 0.946 0.703 0.183
F 0.149 0.277 0.902
F 0.184 0.247 0.502
F 0.177 0.522 0.700
F 0.925 0.304 0.312
F 0.895 0.810 0.496
K has 8 to 10 F at 2.54–3.12 Å (uncounted ones from 3.12); Na has 5 to 8 O/F at 2.13–2.65 Å (uncounted ones from 2.71); Li has 4 or 5 O/F at 1.78–2.11 Å; Si has 6 O/F at 1.66–1.77 Å.
By those neighbours, the K polyhedra share edges and faces with one another and form isolated groups; the Na polyhedra share corners, edges and faces with one another and form chains; the Li polyhedra share corners and edges with one another and form chains; the Si polyhedra share corners with one another and form isolated groups. All the bonds between cations and anions together form a three-dimensional network.

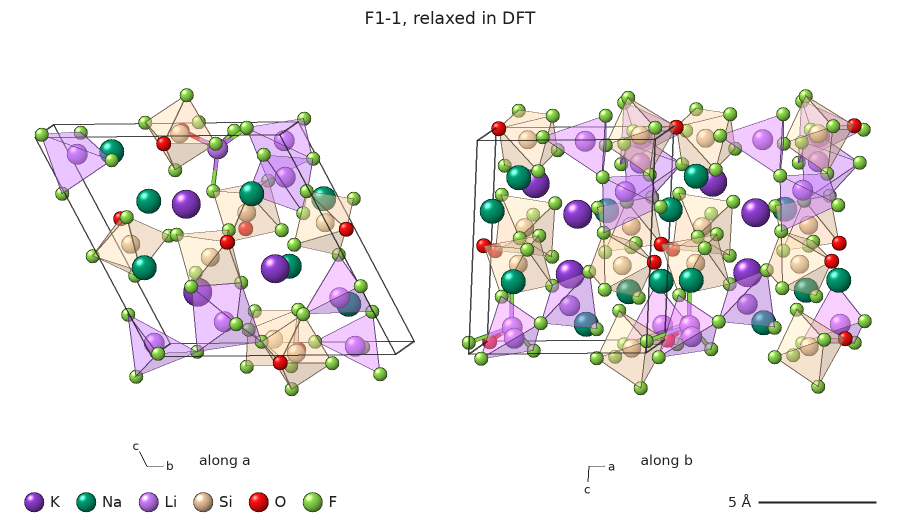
F1-1, relaxed in DFT, seen along a (left) and along b (right), with its conventional cell outlined. Polyhedra are drawn round Li and Si where four to nine neighbours enclose it, and the bonds of K and Na are left out.

Volume 11.71 Å³/atom. Energy 0.0 meV/atom above DFT's lowest, where the learned potential had 0.0 above its own lowest of these.
On the final k-mesh, 3×3×3, the largest force is 0.025 eV/Å.
The gap is 6.54 eV, and direct to within rounding.
The valence top lies at k = (0.000, -0.333, 0.333) in the calculated cell's axes, and is 70% O p and 29% F p. Its inverse masses along x, y and z are 0.23, 0.01 and 0.01 per electron mass.
The conduction bottom lies at k = (0.000, 0.000, 0.000) in the calculated cell's axes, and is 33% K s, 28% F s, 17% Na s, 12% Si s and 3% O s. Its inverse masses along x, y and z are 1.48, 1.52 and 1.56 per electron mass.
The relaxation and the bands in r²SCAN+rVV10 took 7320 s on 16 CPU cores (AMD EPYC).
In our DFT code, on that code's own k-mesh, r²SCAN without rVV10 gives a gap of 6.67 eV and the hybrid with 53.2% exact exchange 11.87 eV. That share is 1/ε∞, with ε∞ = 1.88 from r²SCAN's linear response for this state. Adding the shift gives 11.75 eV.
The bands nearest the valence top, in eV from it:
Γ: -1.26 -1.24 -0.59 -0.36 -0.23 -0.21 -0.15 0.00 6.54 8.22 8.28 8.72 8.83 8.98 9.19 9.40
X: -1.26 -1.24 -0.58 -0.35 -0.22 -0.21 -0.16 -0.06 7.18 7.82 8.35 8.49 8.97 9.02 9.34 9.47
Y: -1.27 -1.25 -0.59 -0.37 -0.24 -0.20 -0.15 0.00 7.08 7.23 8.18 8.44 9.24 9.36 9.45 9.67
Z: -1.27 -1.27 -0.59 -0.36 -0.23 -0.21 -0.15 0.00 7.07 7.32 8.08 8.38 9.22 9.37 9.53 9.58
R_2: -1.28 -1.25 -0.58 -0.36 -0.23 -0.20 -0.17 -0.06 7.58 7.66 8.36 8.36 8.53 8.85 9.33 9.37
T_2: -1.27 -1.25 -0.59 -0.36 -0.24 -0.20 -0.15 0.00 7.08 7.30 8.13 8.40 9.10 9.43 9.58 9.61
U_2: -1.27 -1.23 -0.58 -0.35 -0.22 -0.21 -0.16 -0.06 7.45 7.77 8.25 8.46 8.57 8.88 9.23 9.46
V_2: -1.26 -1.23 -0.58 -0.35 -0.23 -0.20 -0.16 -0.06 7.47 7.76 8.27 8.46 8.52 8.89 9.17 9.38
0.2 of the way from Γ to X: -1.26 -1.24 -0.59 -0.36 -0.23 -0.21 -0.15 -0.01 6.58 8.22 8.28 8.71 8.84 8.98 9.16 9.31
0.4 of the way from Γ to X: -1.26 -1.24 -0.59 -0.36 -0.23 -0.21 -0.15 -0.02 6.70 8.23 8.30 8.63 8.87 8.96 9.14 9.35
0.6 of the way from Γ to X: -1.26 -1.24 -0.58 -0.36 -0.22 -0.21 -0.16 -0.04 6.87 8.15 8.32 8.50 8.92 8.97 9.21 9.46
0.8 of the way from Γ to X: -1.26 -1.24 -0.58 -0.35 -0.22 -0.21 -0.16 -0.05 7.07 7.95 8.34 8.48 8.96 9.01 9.30 9.50
0.2 of the way from Y to Γ: -1.27 -1.25 -0.59 -0.37 -0.24 -0.20 -0.15 0.00 6.94 7.40 8.19 8.46 9.20 9.35 9.44 9.64
0.4 of the way from Y to Γ: -1.27 -1.25 -0.59 -0.37 -0.24 -0.20 -0.15 0.00 6.77 7.64 8.22 8.51 9.09 9.30 9.39 9.56
0.6 of the way from Y to Γ: -1.26 -1.24 -0.59 -0.36 -0.23 -0.20 -0.15 0.00 6.65 7.88 8.26 8.59 8.95 9.22 9.31 9.46
0.8 of the way from Y to Γ: -1.26 -1.24 -0.59 -0.36 -0.23 -0.21 -0.15 0.00 6.57 8.10 8.29 8.69 8.83 9.09 9.22 9.42
0.2 of the way from Γ to Z: -1.26 -1.24 -0.59 -0.36 -0.23 -0.21 -0.15 0.00 6.57 8.15 8.23 8.66 8.89 9.02 9.26 9.41
0.4 of the way from Γ to Z: -1.26 -1.25 -0.59 -0.36 -0.23 -0.21 -0.15 0.00 6.65 7.95 8.18 8.56 9.00 9.12 9.35 9.45
0.6 of the way from Γ to Z: -1.27 -1.26 -0.59 -0.36 -0.23 -0.21 -0.15 0.00 6.78 7.71 8.12 8.46 9.12 9.24 9.42 9.53
0.8 of the way from Γ to Z: -1.27 -1.26 -0.59 -0.36 -0.23 -0.21 -0.15 0.00 6.95 7.47 8.09 8.40 9.19 9.33 9.49 9.58
0.2 of the way from R_2 to Γ: -1.27 -1.25 -0.58 -0.36 -0.23 -0.20 -0.16 -0.05 7.35 7.77 8.33 8.43 8.65 8.87 9.32 9.36
0.4 of the way from R_2 to Γ: -1.27 -1.25 -0.58 -0.36 -0.23 -0.20 -0.16 -0.04 7.05 7.87 8.35 8.51 8.77 8.99 9.28 9.41
0.6 of the way from R_2 to Γ: -1.26 -1.24 -0.59 -0.36 -0.23 -0.20 -0.16 -0.02 6.78 7.97 8.39 8.57 8.85 8.97 9.30 9.49
0.8 of the way from R_2 to Γ: -1.26 -1.24 -0.59 -0.36 -0.23 -0.21 -0.15 -0.01 6.60 8.10 8.37 8.66 8.80 9.08 9.16 9.39
0.2 of the way from Γ to T_2: -1.26 -1.24 -0.59 -0.36 -0.23 -0.21 -0.15 0.00 6.57 8.09 8.36 8.64 8.77 9.11 9.25 9.43
0.4 of the way from Γ to T_2: -1.26 -1.25 -0.59 -0.36 -0.23 -0.21 -0.15 0.00 6.65 7.90 8.33 8.53 8.81 9.27 9.33 9.51
0.6 of the way from Γ to T_2: -1.27 -1.25 -0.59 -0.36 -0.24 -0.20 -0.15 0.00 6.79 7.68 8.23 8.46 8.93 9.37 9.44 9.58
0.8 of the way from Γ to T_2: -1.27 -1.25 -0.59 -0.36 -0.24 -0.20 -0.15 0.00 6.95 7.45 8.15 8.41 9.05 9.41 9.55 9.61
0.2 of the way from U_2 to Γ: -1.27 -1.24 -0.58 -0.35 -0.22 -0.21 -0.16 -0.05 7.28 7.85 8.26 8.50 8.65 8.88 9.28 9.47
0.4 of the way from U_2 to Γ: -1.27 -1.24 -0.58 -0.36 -0.22 -0.21 -0.16 -0.04 7.00 7.96 8.26 8.58 8.75 9.02 9.30 9.40
0.6 of the way from U_2 to Γ: -1.26 -1.24 -0.59 -0.36 -0.23 -0.21 -0.15 -0.02 6.76 8.07 8.26 8.65 8.85 9.07 9.21 9.44
0.8 of the way from U_2 to Γ: -1.26 -1.24 -0.59 -0.36 -0.23 -0.21 -0.15 -0.01 6.60 8.18 8.26 8.70 8.88 9.01 9.15 9.42
0.2 of the way from Γ to V_2: -1.26 -1.24 -0.59 -0.36 -0.23 -0.21 -0.15 -0.01 6.60 8.12 8.31 8.69 8.82 9.05 9.21 9.37
0.4 of the way from Γ to V_2: -1.26 -1.24 -0.59 -0.36 -0.23 -0.20 -0.15 -0.02 6.77 7.99 8.32 8.62 8.81 9.05 9.35 9.43
0.6 of the way from Γ to V_2: -1.26 -1.23 -0.58 -0.36 -0.23 -0.20 -0.16 -0.04 7.03 7.87 8.30 8.55 8.74 9.09 9.21 9.45
0.8 of the way from Γ to V_2: -1.26 -1.23 -0.58 -0.35 -0.23 -0.20 -0.16 -0.05 7.31 7.80 8.27 8.49 8.65 8.89 9.20 9.41
The density of states per eV and atom, smeared by 0.1 eV, against the energy in eV from the valence top. An orbital's share counts only what lies in the atoms' spheres. Energies with no states are left out. Columns: total, O p, F p, Si s, Si p, K d.
-8.0: 0.36 0.05 0.14 0.09 0.00 0.00
-7.8: 0.08 0.01 0.03 0.02 0.00 0.00
-7.4: 0.03 0.00 0.02 0.01 0.00 0.00
-7.2: 0.23 0.00 0.13 0.04 0.01 0.00
-7.0: 0.20 0.00 0.12 0.03 0.00 0.00
-6.8: 0.02 0.00 0.01 0.00 0.00 0.00
-6.0: 0.03 0.00 0.02 0.00 0.00 0.00
-5.8: 0.51 0.03 0.31 0.00 0.06 0.00
-5.6: 0.70 0.04 0.44 0.00 0.08 0.00
-5.4: 0.75 0.02 0.49 0.00 0.08 0.00
-5.2: 0.37 0.01 0.25 0.00 0.04 0.00
-5.0: 0.03 0.00 0.02 0.00 0.00 0.00
-4.8: 0.13 0.00 0.09 0.00 0.00 0.00
-4.6: 0.44 0.01 0.30 0.00 0.01 0.00
-4.4: 0.77 0.02 0.53 0.00 0.01 0.00
-4.2: 0.76 0.02 0.53 0.00 0.00 0.00
-4.0: 0.50 0.01 0.36 0.00 0.00 0.00
-3.8: 0.80 0.01 0.61 0.00 0.00 0.00
-3.6: 0.71 0.00 0.55 0.00 0.00 0.00
-3.4: 0.26 0.01 0.20 0.00 0.00 0.00
-3.2: 0.59 0.02 0.44 0.00 0.00 0.00
-3.0: 0.74 0.02 0.57 0.00 0.00 0.00
-2.8: 0.98 0.01 0.78 0.00 0.00 0.00
-2.6: 1.05 0.01 0.84 0.00 0.00 0.00
-2.4: 0.95 0.01 0.74 0.00 0.00 0.00
-2.2: 1.05 0.04 0.82 0.00 0.00 0.00
-2.0: 1.28 0.04 1.03 0.00 0.00 0.00
-1.8: 1.31 0.02 1.07 0.00 0.00 0.00
-1.6: 1.03 0.01 0.84 0.00 0.00 0.00
-1.4: 0.62 0.00 0.50 0.00 0.00 0.00
-1.2: 0.30 0.00 0.24 0.00 0.00 0.00
-1.0: 0.01 0.00 0.01 0.00 0.00 0.00
-0.8: 0.01 0.01 0.00 0.00 0.00 0.00
-0.6: 0.13 0.07 0.03 0.00 0.00 0.00
-0.4: 0.20 0.11 0.04 0.00 0.00 0.00
-0.2: 0.43 0.24 0.09 0.00 0.00 0.00
0.0: 0.18 0.10 0.04 0.00 0.00 0.00
0.2: 0.01 0.01 0.00 0.00 0.00 0.00
6.6: 0.01 0.00 0.00 0.00 0.00 0.00
6.8: 0.03 0.00 0.00 0.00 0.00 0.00
7.0: 0.03 0.00 0.00 0.00 0.00 0.00
7.2: 0.06 0.00 0.00 0.00 0.00 0.00
7.4: 0.04 0.00 0.00 0.00 0.00 0.00
7.6: 0.07 0.00 0.00 0.00 0.00 0.00
7.8: 0.06 0.00 0.00 0.00 0.00 0.00
8.0: 0.05 0.00 0.00 0.00 0.00 0.00
8.2: 0.09 0.00 0.01 0.00 0.00 0.00
8.4: 0.11 0.00 0.01 0.00 0.00 0.00
8.6: 0.09 0.00 0.01 0.00 0.00 0.00
8.8: 0.11 0.00 0.01 0.00 0.00 0.00
9.0: 0.11 0.00 0.01 0.00 0.00 0.00
9.2: 0.15 0.00 0.01 0.00 0.00 0.01
9.4: 0.18 0.00 0.02 0.00 0.00 0.01
9.6: 0.20 0.00 0.02 0.00 0.00 0.02
9.8: 0.21 0.00 0.02 0.00 0.00 0.03
10.0: 0.25 0.00 0.02 0.01 0.00 0.04
10.2: 0.23 0.00 0.02 0.01 0.00 0.04
10.4: 0.22 0.00 0.02 0.01 0.00 0.04
10.6: 0.30 0.00 0.03 0.01 0.00 0.05
10.8: 0.30 0.00 0.03 0.01 0.00 0.05
11.0: 0.32 0.00 0.03 0.02 0.00 0.06
11.2: 0.33 0.00 0.03 0.02 0.00 0.06
11.4: 0.39 0.00 0.04 0.03 0.01 0.07
11.6: 0.40 0.00 0.04 0.04 0.01 0.07
11.8: 0.37 0.00 0.04 0.03 0.01 0.07
12.0: 0.38 0.00 0.04 0.03 0.01 0.08
12.2: 0.37 0.00 0.04 0.02 0.01 0.08
12.4: 0.36 0.00 0.04 0.02 0.01 0.08
12.6: 0.41 0.00 0.04 0.02 0.01 0.10
12.8: 0.38 0.00 0.04 0.01 0.01 0.10
13.0: 0.35 0.00 0.03 0.01 0.01 0.08
13.2: 0.38 0.00 0.04 0.01 0.01 0.07
13.4: 0.36 0.00 0.04 0.01 0.01 0.06
13.6: 0.34 0.00 0.03 0.01 0.01 0.05
13.8: 0.33 0.00 0.03 0.00 0.01 0.04
14.0: 0.33 0.00 0.03 0.00 0.02 0.04

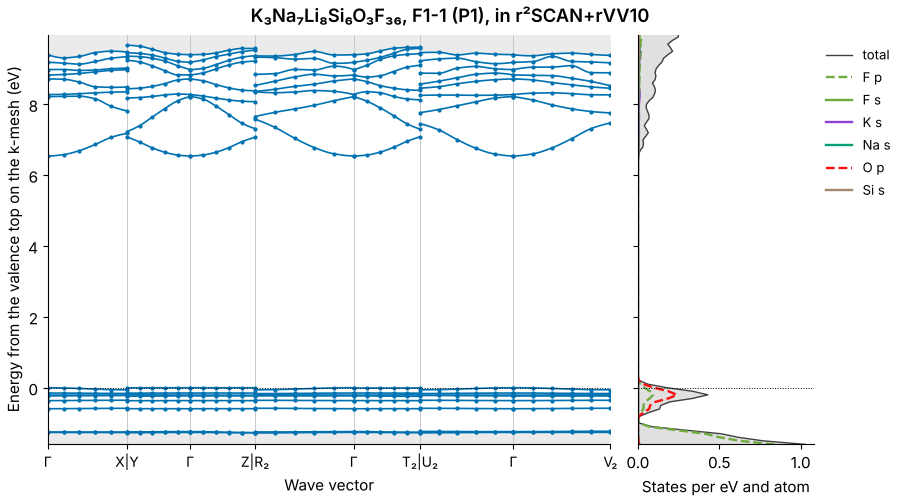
Bands and density of states of F1-1, in its cell of 63 atoms. The gap is 6.54 eV and direct to within 0.005 eV. The valence top lies at k = (0.00, -0.33, 0.33) in the calculated cell's axes with most weight on O p, and the conduction bottom at Γ with most on K s. Dots are calculated levels and lines join them in order of energy; only 16 bands round the valence top were kept, and any others lie in the grey areas.

F1-188, an ordering of polymorph F1, has 63 atoms in the cell that was calculated.
Relaxed:
P1; a 7.651, b 10.209, c 10.717, α 116.0, β 91.6, γ 98.1
K 0.496 0.406 0.662
K 0.241 0.248 0.251
K 0.518 0.648 0.382
Na 0.811 0.844 0.262
Na 0.958 0.147 0.910
Na 0.867 0.718 0.756
Na 0.239 0.003 0.699
Na 0.219 0.822 0.177
Na 0.647 0.135 0.361
Na 0.999 0.322 0.693
Li 0.826 0.019 0.060
Li 0.222 0.627 0.891
Li 0.589 0.801 0.011
Li 0.246 0.930 0.941
Li 0.551 0.216 0.976
Li 0.552 0.887 0.782
Li 0.865 0.372 0.157
Li 0.035 0.703 0.417
Si 0.824 0.454 0.443
Si 0.214 0.628 0.611
Si 0.243 0.434 0.007
Si 0.836 0.986 0.591
Si 0.186 0.067 0.457
Si 0.891 0.570 0.994
O 0.031 0.068 0.566
O 0.076 0.492 0.946
O 0.007 0.579 0.531
F 0.623 0.344 0.353
F 0.642 0.902 0.623
F 0.408 0.367 0.064
F 0.996 0.724 0.979
F 0.350 0.062 0.342
F 0.423 0.689 0.697
F 0.193 0.881 0.401
F 0.805 0.500 0.825
F 0.307 0.599 0.153
F 0.803 0.148 0.724
F 0.696 0.570 0.552
F 0.262 0.753 0.544
F 0.713 0.012 0.472
F 0.359 0.113 0.580
F 0.385 0.492 0.915
F 0.299 0.500 0.478
F 0.815 0.531 0.326
F 0.780 0.427 0.015
F 0.709 0.862 0.894
F 0.689 0.961 0.170
F 0.416 0.031 0.875
F 0.070 0.036 0.023
F 0.749 0.183 0.049
F 0.353 0.808 0.997
F 0.102 0.370 0.100
F 0.942 0.941 0.707
F 0.040 0.017 0.313
F 0.712 0.661 0.043
F 0.815 0.356 0.538
F 0.153 0.772 0.758
F 0.968 0.659 0.170
F 0.196 0.262 0.865
F 0.193 0.247 0.499
F 0.179 0.520 0.695
F 0.929 0.327 0.323
F 0.851 0.814 0.458
K has 7 or 9 F at 2.60–3.00 Å; Na has 5 to 8 O/F at 2.11–2.67 Å (uncounted ones from 2.62); Li has 3 to 5 O/F at 1.79–2.15 Å; Si has 6 O/F at 1.68–1.77 Å.
By those neighbours, the K polyhedra share corners and edges with one another and form isolated groups; the Na polyhedra share corners and edges with one another and form sheets; the Li polyhedra share corners and edges with one another and form chains; the Si polyhedra share corners with one another and form isolated groups. All the bonds between cations and anions together form a three-dimensional network.
Volume 11.76 Å³/atom. Energy +10.5 meV/atom above DFT's lowest, where the learned potential had +9.2 above its own lowest of these.
On the final k-mesh, 3×3×3, the largest force is 0.030 eV/Å.
The gap is 6.55 eV, and direct.
The valence top lies at k = (0.000, 0.000, 0.000) in the calculated cell's axes, and is 71% O p and 28% F p. Its inverse masses along x, y and z are 0.07, 0.01 and 0.01 per electron mass.
The conduction bottom lies at k = (0.000, 0.000, 0.000) in the calculated cell's axes, and is 37% K s, 27% F s, 14% Na s, 12% Si s and 3% Li s. Its inverse masses along x, y and z are 1.48, 1.51 and 1.50 per electron mass.
The relaxation and the bands in r²SCAN+rVV10 took 4728 s on 16 CPU cores (AMD EPYC), not counting earlier runs of it.
In our DFT code, on that code's own k-mesh, r²SCAN without rVV10 gives a gap of 6.68 eV and the hybrid with 53.2% exact exchange 11.88 eV. That share is 1/ε∞, with ε∞ = 1.88 from r²SCAN's linear response for F1-1, since this one's own ε∞ wasn't calculated. Adding the shift gives 11.75 eV.

F1-27, an ordering of polymorph F1, has 63 atoms in the cell that was calculated.
Relaxed:
P1; a 7.600, b 10.436, c 10.489, α 114.9, β 92.1, γ 99.0
K 0.508 0.409 0.655
K 0.233 0.268 0.265
K 0.556 0.655 0.379
Na 0.832 0.735 0.762
Na 0.189 0.929 0.926
Na 0.514 0.236 0.906
Na 0.224 0.826 0.180
Na 0.656 0.123 0.392
Na 0.070 0.649 0.350
Na 0.019 0.304 0.695
Li 0.832 0.875 0.248
Li 0.805 0.060 0.075
Li 0.242 0.629 0.881
Li 0.945 0.137 0.905
Li 0.238 0.942 0.638
Li 0.589 0.828 0.024
Li 0.534 0.888 0.777
Li 0.832 0.366 0.133
Si 0.827 0.423 0.434
Si 0.218 0.603 0.602
Si 0.214 0.462 0.032
Si 0.871 0.963 0.595
Si 0.212 0.062 0.461
Si 0.878 0.607 0.005
O 0.070 0.048 0.576
O 0.071 0.543 0.974
O 0.037 0.519 0.485
F 0.608 0.328 0.378
F 0.673 0.878 0.626
F 0.365 0.382 0.083
F 0.979 0.764 0.997
F 0.361 0.068 0.342
F 0.416 0.688 0.720
F 0.248 0.889 0.414
F 0.800 0.538 0.832
F 0.314 0.623 0.171
F 0.812 0.122 0.701
F 0.736 0.556 0.557
F 0.269 0.736 0.547
F 0.754 0.956 0.447
F 0.394 0.124 0.588
F 0.360 0.483 0.919
F 0.352 0.506 0.489
F 0.793 0.494 0.313
F 0.764 0.462 0.021
F 0.698 0.893 0.907
F 0.705 0.975 0.188
F 0.374 0.008 0.807
F 0.042 0.091 0.041
F 0.743 0.189 0.002
F 0.352 0.812 0.000
F 0.078 0.433 0.148
F 0.972 0.956 0.743
F 0.053 0.996 0.318
F 0.691 0.685 0.048
F 0.833 0.338 0.544
F 0.112 0.715 0.734
F 0.942 0.697 0.188
F 0.118 0.294 0.902
F 0.193 0.232 0.499
F 0.193 0.492 0.686
F 0.888 0.281 0.300
F 0.909 0.796 0.494
K has 8 or 10 F at 2.52–3.03 Å; Na has 4 to 7 O/F at 2.11–2.58 Å (uncounted ones from 2.62); Li has 3 or 4 O/F at 1.78–2.07 Å; Si has 6 O/F at 1.66–1.76 Å.
By those neighbours, the K polyhedra share corners, edges and faces with one another and form isolated groups; the Na polyhedra share corners and edges with one another and form isolated groups; the Li polyhedra share corners and edges with one another and form isolated groups; the Si polyhedra share corners with one another and form isolated groups. All the bonds between cations and anions together form a three-dimensional network.
Volume 11.75 Å³/atom. Energy +5.2 meV/atom above DFT's lowest, where the learned potential had +5.3 above its own lowest of these.
On the final k-mesh, 3×3×3, the largest force is 0.033 eV/Å.
The gap is 6.33 eV, and direct.
The valence top lies at k = (0.000, 0.000, 0.000) in the calculated cell's axes, and is 72% O p and 28% F p. Its inverse masses along x, y and z are 0.23, 0.00 and 0.00 per electron mass.
The conduction bottom lies at k = (0.000, 0.000, 0.000) in the calculated cell's axes, and is 32% K s, 27% F s, 18% Na s, 12% Si s and 3% F p. Its inverse masses along x, y and z are 1.41, 1.44 and 1.50 per electron mass.
The relaxation and the bands in r²SCAN+rVV10 took 21178 s on 16 CPU cores (AMD EPYC).
In our DFT code, on that code's own k-mesh, r²SCAN without rVV10 gives a gap of 6.47 eV and the hybrid with 53.2% exact exchange 11.65 eV. That share is 1/ε∞, with ε∞ = 1.88 from r²SCAN's linear response for F1-1, since this one's own ε∞ wasn't calculated. Adding the shift gives 11.52 eV.

F1-6, an ordering of polymorph F1, has 63 atoms in the cell that was calculated.
Its relaxation, from the learned potential's structure, with the volume in Å³/atom, the pressure in GPa, the largest force in eV/Å and the energy in meV/atom above the last step's:
11.842 +0.89 0.395 +1.38
11.607 +1.72 0.399 +1.42
11.718 +0.04 0.037 0.00
Relaxed:
P1; a 7.617, b 10.445, c 10.654, α 117.9, β 90.3, γ 98.5
K 0.501 0.426 0.665
K 0.230 0.250 0.254
K 0.531 0.635 0.371
Na 0.801 0.857 0.262
Na 0.239 0.974 0.670
Na 0.572 0.233 0.912
Na 0.223 0.837 0.183
Na 0.657 0.141 0.363
Na 0.066 0.664 0.358
Na 0.994 0.324 0.703
Li 0.830 0.011 0.041
Li 0.203 0.626 0.896
Li 0.984 0.120 0.907
Li 0.871 0.762 0.735
Li 0.590 0.797 0.999
Li 0.245 0.918 0.926
Li 0.557 0.884 0.779
Li 0.854 0.351 0.149
Si 0.826 0.447 0.447
Si 0.216 0.619 0.607
Si 0.230 0.444 0.028
Si 0.835 0.990 0.593
Si 0.193 0.079 0.469
Si 0.881 0.571 0.000
O 0.033 0.075 0.577
O 0.068 0.494 0.958
O 0.029 0.545 0.500
F 0.608 0.356 0.385
F 0.641 0.900 0.619
F 0.395 0.390 0.094
F 0.983 0.710 0.967
F 0.360 0.078 0.355
F 0.411 0.699 0.715
F 0.219 0.900 0.418
F 0.787 0.473 0.831
F 0.306 0.622 0.161
F 0.792 0.147 0.731
F 0.735 0.590 0.575
F 0.276 0.738 0.539
F 0.716 0.016 0.473
F 0.360 0.140 0.602
F 0.371 0.467 0.914
F 0.333 0.498 0.489
F 0.802 0.511 0.324
F 0.772 0.445 0.043
F 0.722 0.841 0.873
F 0.692 0.965 0.160
F 0.406 0.015 0.856
F 0.073 0.033 0.008
F 0.788 0.165 0.007
F 0.348 0.805 0.993
F 0.098 0.420 0.150
F 0.939 0.949 0.715
F 0.049 0.014 0.319
F 0.700 0.662 0.045
F 0.822 0.361 0.548
F 0.120 0.759 0.741
F 0.962 0.682 0.176
F 0.164 0.261 0.906
F 0.184 0.252 0.507
F 0.173 0.521 0.699
F 0.891 0.296 0.308
F 0.860 0.821 0.457
K has 8 to 10 F at 2.53–3.01 Å; Na has 5 to 7 O/F at 2.14–2.52 Å (uncounted ones from 2.61); Li has 4 or 5 O/F at 1.81–2.06 Å; Si has 6 O/F at 1.66–1.76 Å.
By those neighbours, the K polyhedra share edges and faces with one another and form isolated groups; the Na polyhedra share corners and edges with one another and form chains; the Li polyhedra share corners and edges with one another and form chains; the Si polyhedra share corners with one another and form isolated groups. All the bonds between cations and anions together form a three-dimensional network.

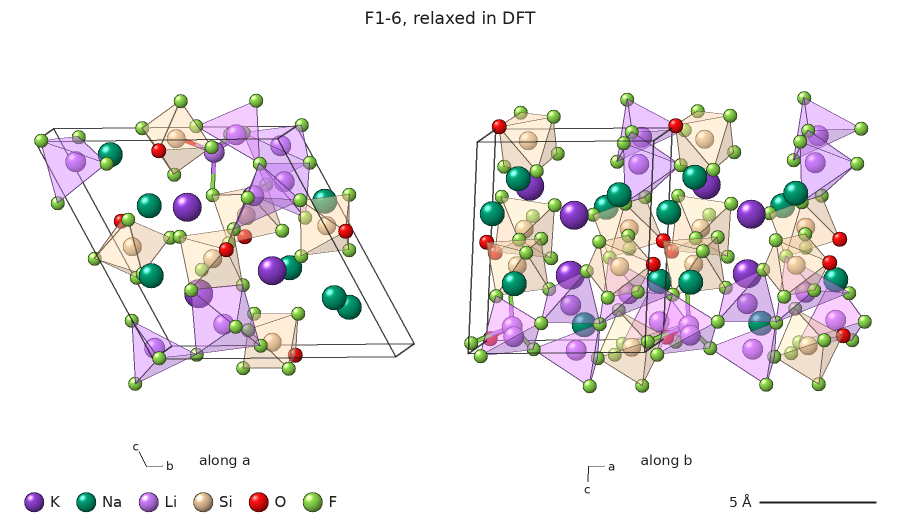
F1-6, relaxed in DFT, seen along a (left) and along b (right), with its conventional cell outlined. Polyhedra are drawn round Li and Si where four to nine neighbours enclose it, and the bonds of K and Na are left out.

Volume 11.72 Å³/atom. Energy +1.9 meV/atom above DFT's lowest, where the learned potential had +2.5 above its own lowest of these.
On the final k-mesh, 3×3×3, the largest force is 0.036 eV/Å.
The gap is 6.52 eV, and direct.
The valence top lies at k = (0.000, 0.000, 0.000) in the calculated cell's axes, and is 71% O p and 28% F p. Its inverse masses along x, y and z are 0.15, 0.00 and 0.01 per electron mass.
The conduction bottom lies at k = (0.000, 0.000, 0.000) in the calculated cell's axes, and is 34% K s, 27% F s, 17% Na s, 11% Si s and 3% F p. Its inverse masses along x, y and z are 1.44, 1.49 and 1.46 per electron mass.
The relaxation and the bands in r²SCAN+rVV10 took 6071 s on 16 CPU cores (AMD EPYC).
In our DFT code, on that code's own k-mesh, r²SCAN without rVV10 gives a gap of 6.65 eV and the hybrid with 53.2% exact exchange 11.85 eV. That share is 1/ε∞, with ε∞ = 1.88 from r²SCAN's linear response for F1-1, since this one's own ε∞ wasn't calculated. Adding the shift gives 11.71 eV.
The density of states per eV and atom, smeared by 0.1 eV, against the energy in eV from the valence top. An orbital's share counts only what lies in the atoms' spheres. Energies with no states are left out. Columns: total, O p, F p, Si s, Si p, K d.
-8.0: 0.23 0.03 0.09 0.05 0.00 0.00
-7.8: 0.16 0.02 0.07 0.04 0.00 0.00
-7.6: 0.01 0.00 0.00 0.00 0.00 0.00
-7.4: 0.03 0.00 0.02 0.00 0.00 0.00
-7.2: 0.21 0.00 0.12 0.03 0.00 0.00
-7.0: 0.23 0.00 0.13 0.04 0.01 0.00
-6.8: 0.02 0.00 0.01 0.00 0.00 0.00
-6.0: 0.05 0.00 0.03 0.00 0.01 0.00
-5.8: 0.45 0.03 0.28 0.00 0.05 0.00
-5.6: 0.67 0.04 0.42 0.00 0.07 0.00
-5.4: 0.71 0.02 0.47 0.00 0.07 0.00
-5.2: 0.46 0.01 0.31 0.00 0.05 0.00
-5.0: 0.04 0.00 0.02 0.00 0.00 0.00
-4.8: 0.10 0.00 0.07 0.00 0.00 0.00
-4.6: 0.53 0.01 0.36 0.00 0.01 0.00
-4.4: 0.65 0.01 0.45 0.00 0.00 0.00
-4.2: 0.75 0.02 0.52 0.00 0.00 0.00
-4.0: 0.57 0.01 0.42 0.00 0.00 0.00
-3.8: 0.70 0.01 0.53 0.00 0.00 0.00
-3.6: 0.75 0.00 0.58 0.00 0.00 0.00
-3.4: 0.30 0.01 0.23 0.00 0.00 0.00
-3.2: 0.51 0.02 0.38 0.00 0.00 0.00
-3.0: 0.78 0.02 0.60 0.00 0.00 0.00
-2.8: 0.99 0.01 0.79 0.00 0.00 0.00
-2.6: 1.00 0.01 0.80 0.00 0.00 0.00
-2.4: 0.98 0.02 0.77 0.00 0.00 0.00
-2.2: 1.12 0.03 0.88 0.00 0.00 0.00
-2.0: 1.21 0.03 0.97 0.00 0.00 0.00
-1.8: 1.25 0.03 1.02 0.00 0.00 0.00
-1.6: 0.95 0.01 0.78 0.00 0.00 0.00
-1.4: 0.68 0.00 0.55 0.00 0.00 0.00
-1.2: 0.43 0.00 0.34 0.00 0.00 0.00
-1.0: 0.03 0.00 0.03 0.00 0.00 0.00
-0.8: 0.01 0.00 0.00 0.00 0.00 0.00
-0.6: 0.14 0.07 0.03 0.00 0.00 0.00
-0.4: 0.24 0.13 0.05 0.00 0.00 0.00
-0.2: 0.32 0.18 0.07 0.00 0.00 0.00
0.0: 0.23 0.13 0.05 0.00 0.00 0.00
0.2: 0.01 0.01 0.00 0.00 0.00 0.00
6.6: 0.01 0.00 0.00 0.00 0.00 0.00
6.8: 0.03 0.00 0.00 0.00 0.00 0.00
7.0: 0.05 0.00 0.00 0.00 0.00 0.00
7.2: 0.05 0.00 0.00 0.00 0.00 0.00
7.4: 0.04 0.00 0.00 0.00 0.00 0.00
7.6: 0.07 0.00 0.00 0.00 0.00 0.00
7.8: 0.06 0.00 0.00 0.00 0.00 0.00
8.0: 0.07 0.00 0.01 0.00 0.00 0.00
8.2: 0.09 0.00 0.01 0.00 0.00 0.00
8.4: 0.08 0.00 0.01 0.00 0.00 0.00
8.6: 0.09 0.00 0.01 0.00 0.00 0.00
8.8: 0.11 0.00 0.01 0.00 0.00 0.00
9.0: 0.13 0.00 0.01 0.00 0.00 0.01
9.2: 0.14 0.00 0.01 0.00 0.00 0.01
9.4: 0.17 0.00 0.01 0.00 0.00 0.01
9.6: 0.19 0.00 0.02 0.01 0.00 0.02
9.8: 0.19 0.00 0.02 0.00 0.00 0.03
10.0: 0.25 0.00 0.02 0.01 0.00 0.04
10.2: 0.25 0.00 0.02 0.01 0.00 0.04
10.4: 0.26 0.00 0.02 0.01 0.00 0.04
10.6: 0.29 0.00 0.02 0.01 0.00 0.05
10.8: 0.29 0.00 0.03 0.01 0.00 0.05
11.0: 0.33 0.00 0.03 0.02 0.00 0.06
11.2: 0.35 0.00 0.03 0.02 0.00 0.07
11.4: 0.38 0.00 0.04 0.03 0.01 0.07
11.6: 0.39 0.00 0.04 0.03 0.01 0.07
11.8: 0.36 0.00 0.04 0.03 0.01 0.07
12.0: 0.39 0.00 0.04 0.03 0.01 0.08
12.2: 0.40 0.00 0.04 0.02 0.01 0.09
12.4: 0.35 0.00 0.04 0.02 0.01 0.09
12.6: 0.39 0.00 0.04 0.02 0.01 0.11
12.8: 0.36 0.00 0.03 0.01 0.01 0.09
13.0: 0.34 0.00 0.03 0.01 0.01 0.07
13.2: 0.37 0.00 0.04 0.01 0.01 0.07
13.4: 0.32 0.00 0.03 0.01 0.01 0.05
13.6: 0.31 0.00 0.03 0.01 0.01 0.04
13.8: 0.32 0.00 0.03 0.01 0.01 0.04
14.0: 0.35 0.00 0.03 0.00 0.02 0.04

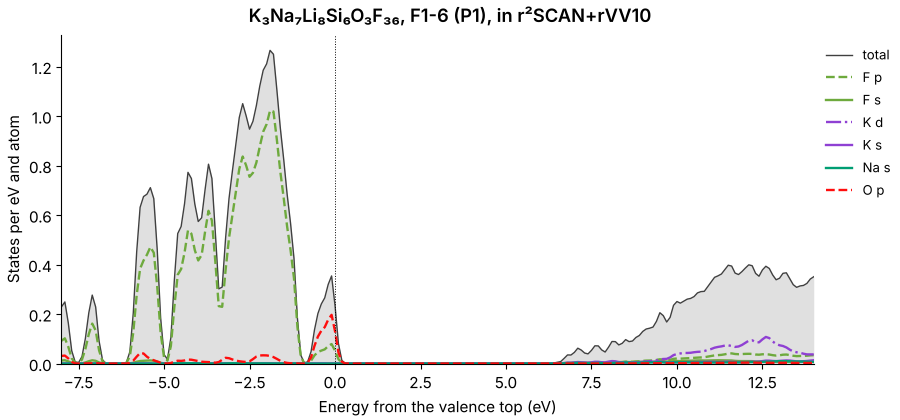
Density of states of F1-6, smeared by 0.1 eV. The gap on the k-mesh is 6.52 eV. The valence top has most weight on O p, and the conduction bottom on K s. No bands along a path were calculated for this cell of 63 atoms.

F1-SQS, a special quasirandom structure of polymorph F1, has 63 atoms in the cell that was calculated.
Relaxed:
P1; a 7.629, b 10.299, c 10.396, α 65.6, β 89.8, γ 78.3
K 0.488 0.395 0.322
K 0.744 0.291 0.731
K 0.463 0.694 0.626
Na 0.146 0.834 0.739
Na 0.182 0.041 0.876
Na 0.028 0.171 0.081
Na 0.825 0.926 0.087
Na 0.383 0.105 0.608
Na 0.440 0.933 0.151
Na 0.971 0.306 0.318
Li 0.765 0.641 0.139
Li 0.175 0.700 0.235
Li 0.749 0.992 0.340
Li 0.427 0.758 0.981
Li 0.470 0.240 0.047
Li 0.716 0.838 0.837
Li 0.166 0.367 0.853
Li 0.963 0.675 0.619
Si 0.193 0.429 0.558
Si 0.802 0.621 0.407
Si 0.750 0.468 0.992
Si 0.130 0.967 0.400
Si 0.810 0.055 0.571
Si 0.102 0.578 0.993
O 0.932 0.048 0.438
O 0.916 0.519 0.056
O 0.982 0.533 0.527
F 0.410 0.323 0.596
F 0.319 0.883 0.356
F 0.583 0.408 0.936
F 0.992 0.757 0.947
F 0.674 0.053 0.705
F 0.621 0.720 0.286
F 0.842 0.866 0.659
F 0.180 0.555 0.156
F 0.691 0.630 0.844
F 0.167 0.132 0.282
F 0.271 0.559 0.421
F 0.773 0.767 0.456
F 0.257 0.977 0.529
F 0.618 0.060 0.477
F 0.598 0.544 0.080
F 0.660 0.544 0.524
F 0.252 0.494 0.675
F 0.224 0.406 0.023
F 0.265 0.828 0.084
F 0.380 0.904 0.796
F 0.623 0.065 0.167
F 0.925 0.097 0.941
F 0.297 0.172 0.978
F 0.642 0.824 0.010
F 0.894 0.389 0.903
F 0.012 0.952 0.268
F 0.983 0.052 0.675
F 0.289 0.643 0.928
F 0.164 0.340 0.455
F 0.928 0.709 0.269
F 0.050 0.606 0.820
F 0.786 0.305 0.141
F 0.761 0.239 0.499
F 0.811 0.496 0.337
F 0.134 0.288 0.703
F 0.117 0.795 0.524
K has 6 or 7 F at 2.45–2.98 Å (uncounted ones from 2.99); Na has 4 to 8 O/F at 2.07–2.66 Å (uncounted ones from 2.49); Li has 4 to 6 O/F at 1.82–2.31 Å (uncounted ones from 2.23); Si has 6 O/F at 1.68–1.75 Å.
By those neighbours, the K polyhedra share corners and edges with one another and form isolated groups; the Na polyhedra share corners and edges with one another and form sheets; the Li polyhedra share corners and edges with one another and form chains; the Si polyhedra share corners with one another and form isolated groups. All the bonds between cations and anions together form a three-dimensional network.
Volume 11.52 Å³/atom. Energy +19.8 meV/atom above DFT's lowest, where the learned potential had +22.4 above its own lowest of these.
On the final k-mesh, 3×3×3, the largest force is 0.038 eV/Å.
The gap is 6.67 eV, and direct.
The valence top lies at k = (0.000, 0.000, 0.000) in the calculated cell's axes, and is 72% O p and 27% F p. Its inverse masses along x, y and z are 0.12, 0.00 and 0.00 per electron mass.
The conduction bottom lies at k = (0.000, 0.000, 0.000) in the calculated cell's axes, and is 35% K s, 27% F s, 15% Na s, 12% Si s and 4% Li s. Its inverse masses along x, y and z are 1.50, 1.52 and 1.49 per electron mass.
The relaxation and the bands in r²SCAN+rVV10 took 17048 s on 16 CPU cores (AMD EPYC).
In our DFT code, on that code's own k-mesh, r²SCAN without rVV10 gives a gap of 6.79 eV and the hybrid with 53.2% exact exchange 12.01 eV. That share is 1/ε∞, with ε∞ = 1.88 from r²SCAN's linear response for F1-1. Adding the shift gives 11.89 eV.

F2-1, one ordering of polymorph F2, has 63 atoms in the cell that was calculated.
Its relaxation, from the learned potential's structure, with the volume in Å³/atom, the pressure in GPa, the largest force in eV/Å and the energy in meV/atom above the last step's:
12.044 +0.92 0.390 +1.53
11.826 +1.55 0.396 +1.37
11.886 -0.06 0.084 +0.13
11.915 -0.26 0.101 +0.30
11.900 0.00 0.034 0.00
Relaxed:
P1; a 7.799, b 10.410, c 10.546, α 116.5, β 100.3, γ 90.8
K 0.493 0.345 0.583
K 0.440 0.640 0.373
K 0.464 0.129 0.742
Na 0.825 0.709 0.735
Na 0.127 0.241 0.245
Na 0.753 0.361 0.083
Na 0.819 0.887 0.092
Na 0.364 0.599 0.899
Na 0.926 0.672 0.357
Na 0.982 0.296 0.698
Li 0.155 0.746 0.134
Li 0.179 0.907 0.948
Li 0.784 0.112 0.386
Li 0.970 0.057 0.866
Li 0.405 0.971 0.200
Li 0.318 0.176 0.998
Li 0.559 0.153 0.158
Li 0.155 0.863 0.656
Si 0.163 0.566 0.594
Si 0.771 0.422 0.416
Si 0.774 0.964 0.549
Si 0.117 0.407 0.042
Si 0.791 0.545 0.939
Si 0.114 0.007 0.426
O 0.934 0.426 0.945
O 0.933 0.034 0.498
O 0.954 0.532 0.507
F 0.377 0.611 0.685
F 0.298 0.372 0.137
F 0.616 0.900 0.606
F 0.292 0.981 0.345
F 0.648 0.670 0.931
F 0.571 0.315 0.332
F 0.764 0.598 0.110
F 0.211 0.175 0.547
F 0.702 0.826 0.382
F 0.202 0.311 0.892
F 0.231 0.426 0.457
F 0.712 0.505 0.309
F 0.237 0.563 0.076
F 0.608 0.419 0.877
F 0.635 0.077 0.517
F 0.654 0.535 0.535
F 0.202 0.680 0.520
F 0.220 0.938 0.534
F 0.310 0.092 0.123
F 0.290 0.809 0.046
F 0.553 0.182 0.002
F 0.934 0.927 0.933
F 0.201 0.014 0.836
F 0.636 0.018 0.212
F 0.911 0.854 0.594
F 0.019 0.244 0.024
F 0.952 0.685 0.996
F 0.017 0.068 0.305
F 0.146 0.468 0.687
F 0.853 0.297 0.275
F 0.037 0.832 0.294
F 0.837 0.098 0.726
F 0.799 0.500 0.766
F 0.808 0.313 0.501
F 0.119 0.720 0.740
F 0.054 0.495 0.204
K has 7 or 9 F at 2.50–2.99 Å; Na has 5 to 8 O/F at 2.16–2.67 Å (uncounted ones from 2.66); Li has 4 or 5 O/F at 1.79–2.15 Å; Si has 6 O/F at 1.66–1.77 Å.
By those neighbours, the K polyhedra share corners and faces with one another and form chains; the Na polyhedra share corners, edges and faces with one another and form a three-dimensional network; the Li polyhedra share corners and edges with one another and form isolated groups; the Si polyhedra share corners with one another and form isolated groups. All the bonds between cations and anions together form a three-dimensional network.

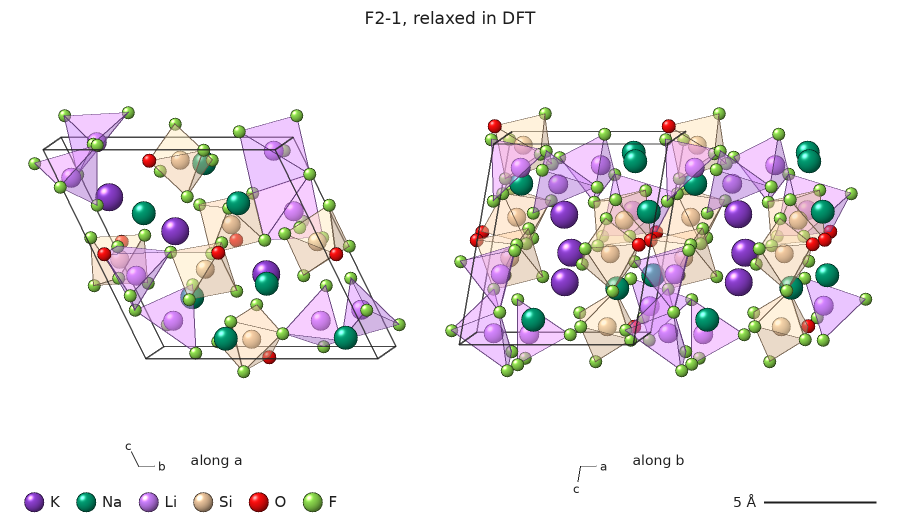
F2-1, relaxed in DFT, seen along a (left) and along b (right), with its conventional cell outlined. Polyhedra are drawn round Li and Si, and the bonds of K and Na are left out.

Volume 11.90 Å³/atom. Energy +1.4 meV/atom above DFT's lowest, where the learned potential had +0.7 above its own lowest of these.
On the final k-mesh, 3×3×3, the largest force is 0.033 eV/Å.
The gap is 6.42 eV, and direct.
The valence top lies at k = (0.000, 0.000, 0.000) in the calculated cell's axes, and is 73% O p and 26% F p. Its inverse masses along x, y and z are 0.03, 0.00 and 0.01 per electron mass.
The conduction bottom lies at k = (0.000, 0.000, 0.000) in the calculated cell's axes, and is 33% K s, 28% F s, 16% Na s, 12% Si s and 3% Li s. Its inverse masses along x, y and z are 1.43, 1.52 and 1.50 per electron mass.
The relaxation and the bands in r²SCAN+rVV10 took 8034 s on 16 CPU cores (AMD EPYC).
In our DFT code, on that code's own k-mesh, r²SCAN without rVV10 gives a gap of 6.56 eV and the hybrid with 53.2% exact exchange 11.71 eV. That share is 1/ε∞, with ε∞ = 1.88 from r²SCAN's linear response for F1-1, since this one's own ε∞ wasn't calculated. Adding the shift gives 11.57 eV.
The density of states per eV and atom, smeared by 0.1 eV, against the energy in eV from the valence top. An orbital's share counts only what lies in the atoms' spheres. Energies with no states are left out. Columns: total, O p, F p, Si s, Si p, K d.
-8.0: 0.30 0.04 0.12 0.07 0.00 0.00
-7.8: 0.05 0.01 0.02 0.01 0.00 0.00
-7.4: 0.07 0.00 0.04 0.01 0.00 0.00
-7.2: 0.24 0.00 0.14 0.04 0.01 0.00
-7.0: 0.15 0.00 0.09 0.02 0.00 0.00
-6.8: 0.01 0.00 0.01 0.00 0.00 0.00
-6.0: 0.17 0.01 0.11 0.00 0.02 0.00
-5.8: 0.59 0.03 0.37 0.00 0.07 0.00
-5.6: 0.67 0.03 0.42 0.00 0.07 0.00
-5.4: 0.64 0.02 0.42 0.00 0.07 0.00
-5.2: 0.29 0.01 0.20 0.00 0.03 0.00
-5.0: 0.03 0.00 0.02 0.00 0.00 0.00
-4.8: 0.29 0.01 0.19 0.00 0.00 0.00
-4.6: 0.47 0.01 0.33 0.00 0.00 0.00
-4.4: 0.79 0.02 0.55 0.00 0.01 0.00
-4.2: 0.71 0.01 0.51 0.00 0.00 0.00
-4.0: 0.57 0.01 0.43 0.00 0.00 0.00
-3.8: 0.73 0.01 0.56 0.00 0.00 0.00
-3.6: 0.61 0.00 0.47 0.00 0.00 0.00
-3.4: 0.40 0.01 0.30 0.00 0.00 0.00
-3.2: 0.63 0.02 0.47 0.00 0.00 0.00
-3.0: 0.92 0.02 0.71 0.00 0.00 0.00
-2.8: 1.00 0.01 0.79 0.00 0.00 0.00
-2.6: 1.13 0.01 0.90 0.00 0.00 0.00
-2.4: 0.89 0.02 0.70 0.00 0.00 0.00
-2.2: 1.15 0.04 0.90 0.00 0.01 0.00
-2.0: 1.21 0.03 0.98 0.00 0.00 0.00
-1.8: 1.18 0.01 0.98 0.00 0.00 0.00
-1.6: 0.97 0.01 0.80 0.00 0.00 0.00
-1.4: 0.52 0.00 0.42 0.00 0.00 0.00
-1.2: 0.09 0.00 0.07 0.00 0.00 0.00
-0.8: 0.08 0.04 0.02 0.00 0.00 0.00
-0.6: 0.14 0.07 0.03 0.00 0.00 0.00
-0.4: 0.24 0.13 0.05 0.00 0.00 0.00
-0.2: 0.33 0.18 0.07 0.00 0.00 0.00
0.0: 0.14 0.08 0.03 0.00 0.00 0.00
0.2: 0.02 0.01 0.00 0.00 0.00 0.00
6.6: 0.02 0.00 0.00 0.00 0.00 0.00
6.8: 0.04 0.00 0.00 0.00 0.00 0.00
7.0: 0.06 0.00 0.00 0.00 0.00 0.00
7.2: 0.04 0.00 0.00 0.00 0.00 0.00
7.4: 0.05 0.00 0.00 0.00 0.00 0.00
7.6: 0.08 0.00 0.01 0.00 0.00 0.00
7.8: 0.06 0.00 0.00 0.00 0.00 0.00
8.0: 0.07 0.00 0.01 0.00 0.00 0.00
8.2: 0.07 0.00 0.01 0.00 0.00 0.00
8.4: 0.12 0.00 0.01 0.00 0.00 0.00
8.6: 0.10 0.00 0.01 0.00 0.00 0.00
8.8: 0.11 0.00 0.01 0.00 0.00 0.00
9.0: 0.16 0.00 0.01 0.00 0.00 0.01
9.2: 0.16 0.00 0.01 0.00 0.00 0.01
9.4: 0.17 0.00 0.01 0.00 0.00 0.02
9.6: 0.18 0.00 0.01 0.00 0.00 0.02
9.8: 0.22 0.00 0.02 0.01 0.00 0.03
10.0: 0.25 0.00 0.02 0.01 0.00 0.04
10.2: 0.25 0.00 0.02 0.01 0.00 0.05
10.4: 0.31 0.00 0.02 0.01 0.00 0.06
10.6: 0.30 0.00 0.02 0.01 0.00 0.06
10.8: 0.32 0.00 0.03 0.02 0.00 0.06
11.0: 0.31 0.00 0.03 0.02 0.00 0.06
11.2: 0.34 0.00 0.03 0.02 0.01 0.07
11.4: 0.34 0.00 0.03 0.03 0.01 0.07
11.6: 0.35 0.00 0.04 0.03 0.01 0.07
11.8: 0.35 0.00 0.04 0.03 0.01 0.07
12.0: 0.36 0.00 0.04 0.03 0.01 0.08
12.2: 0.39 0.00 0.04 0.03 0.01 0.09
12.4: 0.40 0.00 0.04 0.02 0.01 0.09
12.6: 0.40 0.00 0.04 0.02 0.01 0.09
12.8: 0.35 0.00 0.03 0.01 0.01 0.08
13.0: 0.39 0.00 0.04 0.01 0.01 0.08
13.2: 0.34 0.00 0.03 0.01 0.01 0.06
13.4: 0.33 0.00 0.03 0.01 0.01 0.05
13.6: 0.34 0.00 0.03 0.00 0.01 0.04
13.8: 0.37 0.00 0.03 0.00 0.02 0.04
14.0: 0.40 0.00 0.04 0.00 0.02 0.04

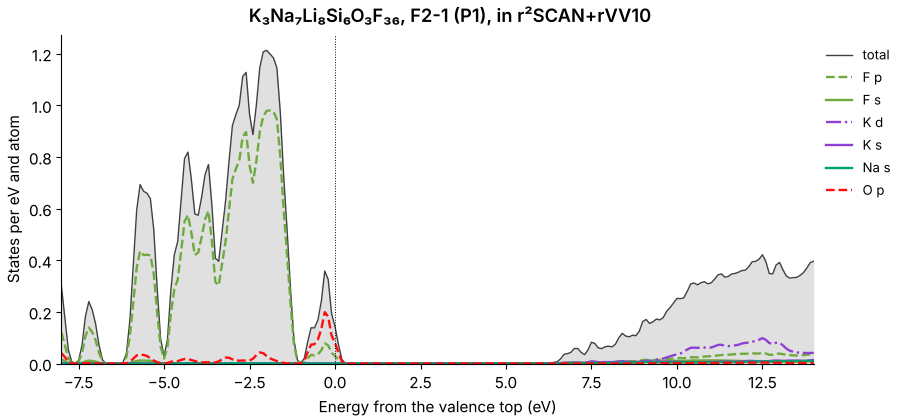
Density of states of F2-1, smeared by 0.1 eV. The gap on the k-mesh is 6.42 eV. The valence top has most weight on O p, and the conduction bottom on K s. No bands along a path were calculated for this cell of 63 atoms.
